# Local structure and the atoms' vibrations: TbNd2Zr3, polymorph F1

TbNd2Zr3 is treated as an alloy, with no charges.

The phonons here are calculated in the learned interatomic potential that was used for the structure search.

Total scattering and X-ray absorption fine structure see distances between atoms, blurred by vibration. Neighbours tend to move together, so the blur is less than their separate motions would give. For two atoms joined by the unit vector d, the mean square relative displacement is σ² = d·U₁·d + d·U₂·d − 2⟨(d·u₁)(d·u₂)⟩, where U is an atom's own mean square displacement and the last term is summed over all the phonons with their phases.

Polymorph F1's values are those of ordering F1-1 (Pbcm, 24 atoms) alone. It stands for 99% of the weight at 300 K, which is its own and that of any other orderings that weren't calculated and are assigned to it. It is periodic, so disorder among the sites isn't included.

## Polymorph F1

The phonons are the learned potential's, from a supercell of 1464 atoms and a mesh of 14×14×4 wave vectors. Distances are those of its static structure, with no thermal expansion.

### Near contacts

Each row is a set of contacts that symmetry makes equal, in the first shell of its two elements. Two elements are listed if their shortest distance is within 1.25 times the larger of their nearest-neighbour distances. A shell ends at the widest gap in their distances that begins within 1.35 times the shortest. σ² is in Å². The last column is the share of the two atoms' separate motion at 300 K that their moving together removes.

| Pair | Length (Å) | In the primitive cell | σ² at 20 K | σ² at 100 K | σ² at 200 K | σ² at 300 K | σ² at 450 K | σ² at 600 K | Correlation |
| --- | --- | --- | --- | --- | --- | --- | --- | --- | --- |
| Zr–Zr | 3.117 | 4 | 0.0025 | 0.0035 | 0.0058 | 0.0084 | 0.0124 | 0.0164 | 50% |
| Zr–Zr | 3.126 | 8 | 0.0026 | 0.0036 | 0.0059 | 0.0086 | 0.0126 | 0.0167 | 52% |
| Zr–Zr | 3.154 | 4 | 0.0026 | 0.0037 | 0.0062 | 0.0089 | 0.0132 | 0.0175 | 51% |
| Zr–Zr | 3.159 | 4 | 0.0028 | 0.0043 | 0.0074 | 0.0107 | 0.0159 | 0.0210 | 55% |
| Zr–Zr | 3.164 | 4 | 0.0026 | 0.0036 | 0.0061 | 0.0087 | 0.0129 | 0.0170 | 48% |
| Zr–Zr | 3.173 | 4 | 0.0026 | 0.0037 | 0.0062 | 0.0090 | 0.0132 | 0.0175 | 48% |
| Zr–Zr | 3.175 | 4 | 0.0026 | 0.0037 | 0.0062 | 0.0089 | 0.0131 | 0.0173 | 46% |
| Zr–Zr | 3.178 | 8 | 0.0026 | 0.0036 | 0.0060 | 0.0087 | 0.0128 | 0.0169 | 48% |
| Zr–Zr | 3.195 | 4 | 0.0027 | 0.0038 | 0.0064 | 0.0092 | 0.0136 | 0.0181 | 44% |
| Zr–Zr | 3.207 | 4 | 0.0025 | 0.0035 | 0.0057 | 0.0082 | 0.0121 | 0.0160 | 44% |
| Zr–Zr | 3.223 | 4 | 0.0026 | 0.0037 | 0.0062 | 0.0089 | 0.0131 | 0.0173 | 40% |
| Zr–Zr | 3.233 | 4 | 0.0028 | 0.0043 | 0.0074 | 0.0107 | 0.0158 | 0.0209 | 35% |
| Zr–Zr | 3.238 | 4 | 0.0029 | 0.0044 | 0.0075 | 0.0109 | 0.0161 | 0.0213 | 52% |
| Nd–Zr | 4.261 | 4 | 0.0046 | 0.0123 | 0.0235 | 0.0350 | 0.0523 | 0.0696 | −12% |
| Tb–Zr | 3.151 | 4 | 0.0024 | 0.0037 | 0.0065 | 0.0094 | 0.0140 | 0.0185 | 57% |
| Tb–Zr | 3.272 | 8 | 0.0025 | 0.0041 | 0.0073 | 0.0107 | 0.0158 | 0.0210 | 52% |
| Tb–Zr | 3.444 | 4 | 0.0030 | 0.0058 | 0.0106 | 0.0157 | 0.0233 | 0.0310 | 36% |
| Tb–Zr | 3.523 | 4 | 0.0032 | 0.0069 | 0.0129 | 0.0190 | 0.0283 | 0.0377 | 38% |
| Nd–Nd | 3.509 | 8 | 0.0032 | 0.0068 | 0.0127 | 0.0188 | 0.0281 | 0.0373 | 47% |
| Nd–Nd | 3.523 | 4 | 0.0032 | 0.0068 | 0.0129 | 0.0191 | 0.0285 | 0.0379 | 47% |
| Nd–Nd | 3.584 | 4 | 0.0032 | 0.0068 | 0.0128 | 0.0189 | 0.0282 | 0.0376 | 42% |
| Nd–Nd | 3.628 | 4 | 0.0034 | 0.0076 | 0.0145 | 0.0215 | 0.0320 | 0.0426 | 41% |
| Nd–Nd | 3.644 | 4 | 0.0035 | 0.0081 | 0.0155 | 0.0230 | 0.0343 | 0.0456 | 44% |
| Nd–Nd | 3.707 | 4 | 0.0038 | 0.0093 | 0.0178 | 0.0265 | 0.0396 | 0.0527 | 26% |
| Nd–Nd | 3.765 | 4 | 0.0039 | 0.0095 | 0.0182 | 0.0271 | 0.0405 | 0.0540 | 22% |
| Nd–Nd | 3.779 | 4 | 0.0039 | 0.0096 | 0.0185 | 0.0275 | 0.0411 | 0.0547 | 21% |
| Nd–Nd | 3.838 | 4 | 0.0042 | 0.0110 | 0.0211 | 0.0314 | 0.0470 | 0.0626 | 13% |
| Tb–Nd | 3.501 | 4 | 0.0028 | 0.0059 | 0.0110 | 0.0163 | 0.0243 | 0.0323 | 40% |
| Tb–Nd | 3.503 | 8 | 0.0028 | 0.0058 | 0.0108 | 0.0160 | 0.0238 | 0.0316 | 48% |
| Tb–Nd | 3.703 | 4 | 0.0034 | 0.0077 | 0.0146 | 0.0217 | 0.0324 | 0.0432 | 48% |
| Tb–Nd | 4.705 | 4 | 0.0041 | 0.0114 | 0.0220 | 0.0327 | 0.0489 | 0.0652 | −3% |
| Tb–Tb | 3.522 | 4 | 0.0028 | 0.0058 | 0.0110 | 0.0162 | 0.0242 | 0.0322 | 49% |
| Tb–Tb | 4.038 | 4 | 0.0043 | 0.0127 | 0.0247 | 0.0369 | 0.0551 | 0.0735 | −10% |

Where a shell is narrow, a measurement sees its thermal σ² and the static variance of its lengths added together. By kind, and split at any gap of over 0.2 Å, these are:

| Pair | Contacts in the primitive cell | Mean length (Å) | Static variance (Å²) | Thermal σ² at 20 K (Å²) | At 300 K | Range of lengths (Å) | Range of σ² at 300 K |
| --- | --- | --- | --- | --- | --- | --- | --- |
| Zr–Zr | 60 | 3.176 | 0.0013 | 0.0026 | 0.0091 | 3.117 to 3.238 | 0.0082 to 0.0109 |
| Nd–Zr | 4 | 4.261 | 0.0000 | 0.0046 | 0.0350 | 4.261 to 4.261 | 0.0350 to 0.0350 |
| Tb–Zr | 20 | 3.332 | 0.0178 | 0.0027 | 0.0131 | 3.151 to 3.523 | 0.0094 to 0.0190 |
| Nd–Nd | 40 | 3.649 | 0.0129 | 0.0036 | 0.0233 | 3.509 to 3.838 | 0.0188 to 0.0314 |
| Tb–Nd from 3.50 Å | 16 | 3.552 | 0.0076 | 0.0030 | 0.0175 | 3.501 to 3.703 | 0.0160 to 0.0217 |
| Tb–Nd from 4.71 Å | 4 | 4.705 | 0.0000 | 0.0041 | 0.0327 | 4.705 to 4.705 | 0.0327 to 0.0327 |
| Tb–Tb from 3.52 Å | 4 | 3.522 | 0.0000 | 0.0028 | 0.0162 | 3.522 to 3.522 | 0.0162 to 0.0162 |
| Tb–Tb from 4.04 Å | 4 | 4.038 | 0.0000 | 0.0043 | 0.0369 | 4.038 to 4.038 | 0.0369 to 0.0369 |

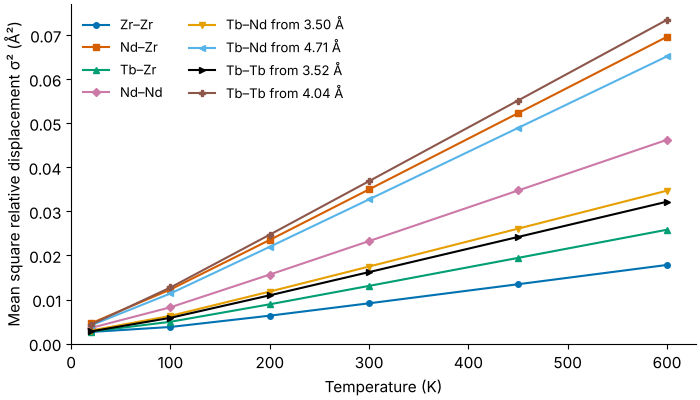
The mean σ² of each kind of near contact in F1. A stiff bond has a small value that rises slowly.

### Pair distribution

Every pair within 13.5 Å adds a Gaussian of variance σ² at its distance. With ρᵢⱼ(r) the pairs of two elements per Å and per atom, each counted from both of its atoms, ρ the atoms per Å³ and w an element's weight, G(r) = Σ wᵢ·wⱼ·ρᵢⱼ(r)/(⟨w⟩²·r) − 4πr·ρ. Here ρ = 1/27.850. For X-rays w is taken as the atomic number, and for neutrons it is the natural element's scattering length in pymatgen's table. At 300 K, in 1/Å²:

| r (Å) | X-rays | neutrons |
| --- | --- | --- |
| 1.20 | −0.54 | −0.54 |
| 1.30 | −0.59 | −0.59 |
| 1.40 | −0.63 | −0.63 |
| 1.50 | −0.68 | −0.68 |
| 1.60 | −0.72 | −0.72 |
| 1.70 | −0.77 | −0.77 |
| 1.80 | −0.81 | −0.81 |
| 1.90 | −0.86 | −0.86 |
| 2.00 | −0.90 | −0.90 |
| 2.10 | −0.95 | −0.95 |
| 2.20 | −0.99 | −0.99 |
| 2.30 | −1.04 | −1.04 |
| 2.40 | −1.08 | −1.08 |
| 2.50 | −1.13 | −1.13 |
| 2.60 | −1.17 | −1.17 |
| 2.70 | −1.22 | −1.22 |
| 2.80 | −1.26 | −1.26 |
| 2.90 | −1.19 | −1.14 |
| 3.00 | −0.28 | 0.19 |
| 3.10 | 2.23 | 3.76 |
| 3.20 | 3.53 | 5.34 |
| 3.30 | 2.40 | 2.99 |
| 3.40 | 2.37 | 1.77 |
| 3.50 | 3.36 | 2.19 |
| 3.60 | 3.14 | 1.98 |
| 3.70 | 1.84 | 0.99 |
| 3.80 | 0.57 | 0.01 |
| 3.90 | −0.35 | −0.70 |
| 4.00 | −0.94 | −1.16 |
| 4.10 | −1.27 | −1.40 |
| 4.20 | −1.38 | −1.40 |
| 4.30 | −1.23 | −1.05 |
| 4.40 | −0.91 | −0.53 |
| 4.50 | −0.77 | −0.36 |
| 4.60 | −0.89 | −0.66 |
| 4.70 | −1.08 | −1.08 |
| 4.80 | −1.26 | −1.36 |
| 4.90 | −1.45 | −1.57 |
| 5.00 | −1.49 | −1.59 |
| 5.10 | −1.18 | −1.22 |
| 5.20 | −0.78 | −0.74 |
| 5.30 | −0.30 | −0.13 |
| 5.40 | 0.69 | 1.32 |
| 5.50 | 1.28 | 2.25 |
| 5.60 | 0.55 | 1.23 |
| 5.70 | −0.40 | −0.24 |
| 5.80 | −0.56 | −0.67 |
| 5.90 | 0.11 | 0.03 |
| 6.00 | 1.45 | 1.64 |
| 6.10 | 2.53 | 2.78 |
| 6.20 | 2.69 | 2.56 |
| 6.30 | 2.37 | 1.97 |
| 6.40 | 1.55 | 1.09 |
| 6.50 | 0.44 | 0.00 |
| 6.60 | −0.40 | −0.75 |
| 6.70 | −0.94 | −1.18 |
| 6.80 | −1.23 | −1.38 |
| 6.90 | −1.10 | −1.12 |
| 7.00 | −0.77 | −0.67 |
| 7.10 | −0.76 | −0.64 |
| 7.20 | −0.99 | −0.97 |
| 7.30 | −1.01 | −1.13 |
| 7.40 | −0.48 | −0.62 |
| 7.50 | 0.24 | 0.23 |
| 7.60 | 0.21 | 0.29 |
| 7.70 | −0.54 | −0.47 |
| 7.80 | −1.07 | −0.93 |
| 7.90 | −0.93 | −0.67 |
| 8.00 | −0.30 | 0.01 |

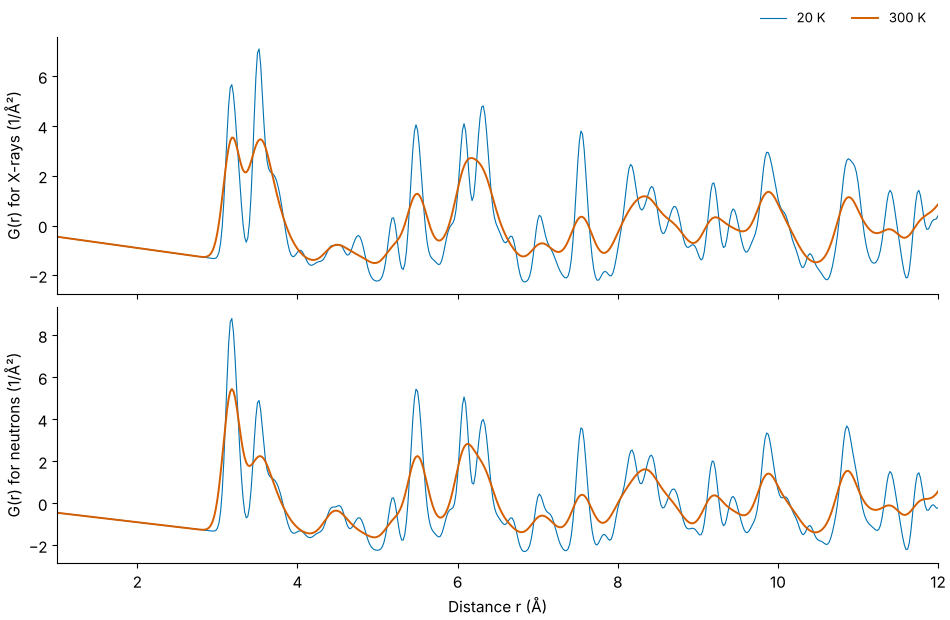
The reduced pair distribution function of F1 at 20 and 300 K, weighted for X-rays and for neutrons. The peaks' widths come from harmonic vibration alone, with no instrument's blur.

### Kinetic energies and isotopes

An atom's kinetic energy K is half of its share of every mode's energy, and its mean force constant is its mass times its mean square angular frequency. K exceeds the classical 3kT/2 by an amount that, when hot, goes as the force constant over the mass, so among one element's sites the stiffest draws the heavy isotopes most. Modes too soft to count elsewhere are given their classical energy here. For a nominal isotope one unit heavier than the element's mean mass m, whether or not it has one, ln β = (K/kT − 3/2)/(m + 1), to first order in the mass. For the first site below at 300 K that is (40.192/25.852 − 1.5)/(91.22 + 1) = 0.59×10⁻³. Between two phases at equilibrium the difference of their 1000 ln β is the vibrational part of the fractionation, per thousand. In the heaviest elements the nucleus's size matters more.

| Element | Atoms | Nearest neighbour (Å) | K at 20 K (meV) | K at 300 K | K at 600 K | Force constant (N/m) | 1000 ln β at 300 K | At 600 K |
| --- | --- | --- | --- | --- | --- | --- | --- | --- |
| Zr | 4 | 3.159 | 12.333 | 40.192 | 78.268 | 103 | 0.59 | 0.15 |
| Zr | 4 | 3.117 | 12.259 | 40.166 | 78.255 | 101 | 0.58 | 0.15 |
| Zr | 4 | 3.117 | 12.454 | 40.221 | 78.283 | 105 | 0.61 | 0.15 |
| Nd | 4 | 3.509 | 6.295 | 39.126 | 77.730 | 40 | 0.09 | 0.02 |
| Nd | 4 | 3.501 | 6.427 | 39.145 | 77.740 | 42 | 0.10 | 0.02 |
| Tb | 4 | 3.151 | 7.331 | 39.285 | 77.810 | 64 | 0.12 | 0.03 |

## Limits

The motion is harmonic, so the peaks are symmetric. These values have no error bar of their own.
